# Local structure and the atoms' vibrations: K2NaCa6Ta6Tl2CuO24, polymorph S98

The nominal charges in K2NaCa6Ta6Tl2CuO24 are K +1, Na +1, Ca +2, Ta +5, Tl +1, Cu +1 and O -2.

The phonons here are calculated in the learned interatomic potential that was used for the structure search.

Total scattering and X-ray absorption fine structure see distances between atoms, blurred by vibration. Neighbours tend to move together, so the blur is less than their separate motions would give. For two atoms joined by the unit vector d, the mean square relative displacement is σ² = d·U₁·d + d·U₂·d − 2⟨(d·u₁)(d·u₂)⟩, where U is an atom's own mean square displacement and the last term is summed over all the phonons with their phases.

## Polymorph S98

The phonons are the learned potential's, from a supercell of 3024 atoms and a mesh of 8×6×6 wave vectors. Distances are those of its static structure, with no thermal expansion.

### Near contacts

Each row is a set of contacts that symmetry makes equal, in the first shell of its two elements. Two elements are listed if their shortest distance is within 1.25 times the larger of their nearest-neighbour distances. A shell ends at the widest gap in their distances that begins within 1.35 times the shortest. σ² is in Å². The last column is the share of the two atoms' separate motion at 300 K that their moving together removes.

| Pair | Length (Å) | In the primitive cell | σ² at 20 K | σ² at 100 K | σ² at 200 K | σ² at 300 K | σ² at 450 K | σ² at 600 K | Correlation |
| --- | --- | --- | --- | --- | --- | --- | --- | --- | --- |
| Na–O | 2.273 | 1 | 0.0051 | 0.0054 | 0.0069 | 0.0089 | 0.0122 | 0.0158 | 41% |
| Na–O | 2.338 | 1 | 0.0063 | 0.0068 | 0.0089 | 0.0117 | 0.0165 | 0.0214 | 37% |
| Na–O | 2.369 | 1 | 0.0065 | 0.0070 | 0.0092 | 0.0122 | 0.0171 | 0.0223 | 39% |
| Na–O | 2.465 | 1 | 0.0069 | 0.0079 | 0.0110 | 0.0149 | 0.0212 | 0.0277 | 16% |
| Na–O | 2.507 | 1 | 0.0077 | 0.0091 | 0.0134 | 0.0185 | 0.0266 | 0.0349 | 10% |
| Na–O | 2.514 | 1 | 0.0079 | 0.0093 | 0.0136 | 0.0187 | 0.0269 | 0.0354 | 17% |
| K–O | 2.582 | 1 | 0.0043 | 0.0047 | 0.0062 | 0.0081 | 0.0112 | 0.0145 | 35% |
| K–O | 2.610 | 1 | 0.0042 | 0.0047 | 0.0064 | 0.0084 | 0.0117 | 0.0152 | 32% |
| K–O | 2.623 | 1 | 0.0040 | 0.0046 | 0.0063 | 0.0084 | 0.0118 | 0.0153 | 29% |
| K–O | 2.643 | 1 | 0.0045 | 0.0049 | 0.0063 | 0.0083 | 0.0115 | 0.0149 | 30% |
| K–O | 2.663 | 1 | 0.0046 | 0.0051 | 0.0066 | 0.0087 | 0.0121 | 0.0157 | 30% |
| K–O | 2.668 | 1 | 0.0048 | 0.0055 | 0.0075 | 0.0100 | 0.0140 | 0.0183 | 28% |
| K–O | 2.675 | 1 | 0.0044 | 0.0050 | 0.0068 | 0.0090 | 0.0127 | 0.0165 | 25% |
| K–O | 2.676 | 1 | 0.0043 | 0.0050 | 0.0070 | 0.0094 | 0.0133 | 0.0173 | 26% |
| K–O | 2.686 | 1 | 0.0048 | 0.0053 | 0.0072 | 0.0095 | 0.0134 | 0.0174 | 27% |
| K–O | 2.687 | 1 | 0.0043 | 0.0049 | 0.0068 | 0.0091 | 0.0127 | 0.0166 | 24% |
| K–O | 2.740 | 1 | 0.0045 | 0.0052 | 0.0073 | 0.0098 | 0.0138 | 0.0179 | 22% |
| K–O | 2.754 | 1 | 0.0051 | 0.0058 | 0.0080 | 0.0107 | 0.0151 | 0.0197 | 23% |
| K–O | 2.846 | 1 | 0.0075 | 0.0090 | 0.0136 | 0.0190 | 0.0275 | 0.0362 | 18% |
| K–O | 2.941 | 1 | 0.0080 | 0.0103 | 0.0162 | 0.0230 | 0.0335 | 0.0443 | 5% |
| K–O | 3.072 | 1 | 0.0086 | 0.0109 | 0.0172 | 0.0244 | 0.0357 | 0.0471 | −3% |
| K–O | 3.106 | 1 | 0.0085 | 0.0109 | 0.0172 | 0.0243 | 0.0355 | 0.0469 | −3% |
| K–O | 3.154 | 1 | 0.0084 | 0.0108 | 0.0171 | 0.0242 | 0.0354 | 0.0467 | −4% |
| K–O | 3.283 | 1 | 0.0082 | 0.0104 | 0.0163 | 0.0231 | 0.0337 | 0.0445 | −4% |
| Ca–O | 2.254 | 1 | 0.0033 | 0.0034 | 0.0040 | 0.0049 | 0.0065 | 0.0083 | 55% |
| Ca–O | 2.273 | 1 | 0.0034 | 0.0036 | 0.0043 | 0.0053 | 0.0071 | 0.0090 | 53% |
| Ca–O | 2.279 | 1 | 0.0039 | 0.0040 | 0.0048 | 0.0059 | 0.0080 | 0.0102 | 56% |
| Ca–O | 2.282 | 1 | 0.0038 | 0.0039 | 0.0045 | 0.0056 | 0.0075 | 0.0095 | 52% |
| Ca–O | 2.299 | 1 | 0.0039 | 0.0040 | 0.0047 | 0.0059 | 0.0079 | 0.0101 | 52% |
| Ca–O | 2.300 | 1 | 0.0039 | 0.0040 | 0.0048 | 0.0059 | 0.0080 | 0.0102 | 52% |
| Ca–O | 2.301 | 1 | 0.0036 | 0.0038 | 0.0047 | 0.0060 | 0.0081 | 0.0103 | 50% |
| Ca–O | 2.303 | 1 | 0.0038 | 0.0039 | 0.0046 | 0.0057 | 0.0076 | 0.0097 | 49% |
| Ca–O | 2.307 | 1 | 0.0042 | 0.0044 | 0.0053 | 0.0066 | 0.0090 | 0.0116 | 51% |
| Ca–O | 2.310 | 1 | 0.0037 | 0.0039 | 0.0048 | 0.0061 | 0.0083 | 0.0107 | 49% |
| Ca–O | 2.315 | 1 | 0.0040 | 0.0042 | 0.0050 | 0.0062 | 0.0085 | 0.0108 | 50% |
| Ca–O | 2.317 | 1 | 0.0040 | 0.0041 | 0.0049 | 0.0061 | 0.0083 | 0.0106 | 50% |
| Ca–O | 2.319 | 1 | 0.0043 | 0.0045 | 0.0055 | 0.0070 | 0.0096 | 0.0123 | 51% |
| Ca–O | 2.336 | 1 | 0.0043 | 0.0044 | 0.0054 | 0.0068 | 0.0093 | 0.0119 | 45% |
| Ca–O | 2.339 | 1 | 0.0040 | 0.0042 | 0.0051 | 0.0064 | 0.0087 | 0.0112 | 46% |
| Ca–O | 2.344 | 1 | 0.0040 | 0.0042 | 0.0051 | 0.0065 | 0.0088 | 0.0113 | 46% |
| Ca–O | 2.347 | 1 | 0.0045 | 0.0047 | 0.0058 | 0.0075 | 0.0103 | 0.0133 | 45% |
| Ca–O | 2.354 | 1 | 0.0043 | 0.0045 | 0.0055 | 0.0071 | 0.0097 | 0.0125 | 44% |
| Ca–O | 2.362 | 1 | 0.0043 | 0.0046 | 0.0056 | 0.0071 | 0.0098 | 0.0126 | 42% |
| Ca–O | 2.362 | 1 | 0.0045 | 0.0048 | 0.0060 | 0.0078 | 0.0108 | 0.0140 | 43% |
| Ca–O | 2.368 | 1 | 0.0044 | 0.0046 | 0.0056 | 0.0072 | 0.0099 | 0.0128 | 46% |
| Ca–O | 2.371 | 1 | 0.0042 | 0.0044 | 0.0054 | 0.0068 | 0.0093 | 0.0120 | 40% |
| Ca–O | 2.373 | 1 | 0.0043 | 0.0046 | 0.0056 | 0.0072 | 0.0099 | 0.0128 | 44% |
| Ca–O | 2.374 | 1 | 0.0045 | 0.0048 | 0.0060 | 0.0077 | 0.0106 | 0.0137 | 41% |
| Ca–O | 2.375 | 1 | 0.0044 | 0.0047 | 0.0060 | 0.0078 | 0.0107 | 0.0139 | 42% |
| Ca–O | 2.379 | 1 | 0.0045 | 0.0048 | 0.0060 | 0.0077 | 0.0106 | 0.0137 | 48% |
| Ca–O | 2.382 | 1 | 0.0045 | 0.0048 | 0.0059 | 0.0076 | 0.0105 | 0.0136 | 41% |
| Ca–O | 2.425 | 1 | 0.0049 | 0.0053 | 0.0069 | 0.0090 | 0.0126 | 0.0163 | 37% |
| Ca–O | 2.432 | 1 | 0.0050 | 0.0056 | 0.0075 | 0.0099 | 0.0140 | 0.0182 | 27% |
| Ca–O | 2.442 | 1 | 0.0050 | 0.0055 | 0.0073 | 0.0097 | 0.0136 | 0.0176 | 25% |
| Ca–O | 2.449 | 1 | 0.0048 | 0.0054 | 0.0071 | 0.0094 | 0.0132 | 0.0172 | 24% |
| Ca–O | 2.463 | 1 | 0.0050 | 0.0055 | 0.0074 | 0.0098 | 0.0137 | 0.0179 | 23% |
| Ca–O | 2.467 | 1 | 0.0050 | 0.0056 | 0.0075 | 0.0100 | 0.0141 | 0.0183 | 22% |
| Ca–O | 2.473 | 1 | 0.0055 | 0.0062 | 0.0087 | 0.0117 | 0.0166 | 0.0217 | 20% |
| Ca–O | 2.479 | 1 | 0.0052 | 0.0058 | 0.0079 | 0.0106 | 0.0149 | 0.0195 | 21% |
| Ca–O | 2.491 | 1 | 0.0054 | 0.0061 | 0.0084 | 0.0114 | 0.0161 | 0.0210 | 18% |
| Cu–O | 1.831 | 1 | 0.0020 | 0.0021 | 0.0023 | 0.0027 | 0.0034 | 0.0041 | 70% |
| Cu–O | 1.855 | 1 | 0.0024 | 0.0024 | 0.0026 | 0.0029 | 0.0037 | 0.0045 | 72% |
| Cu–O | 2.463 | 1 | 0.0062 | 0.0094 | 0.0152 | 0.0217 | 0.0317 | 0.0419 | 5% |
| Ta–O | 1.872 | 1 | 0.0017 | 0.0018 | 0.0019 | 0.0021 | 0.0025 | 0.0030 | 75% |
| Ta–O | 1.875 | 1 | 0.0017 | 0.0018 | 0.0019 | 0.0021 | 0.0025 | 0.0030 | 75% |
| Ta–O | 1.880 | 1 | 0.0016 | 0.0017 | 0.0018 | 0.0020 | 0.0025 | 0.0030 | 73% |
| Ta–O | 1.881 | 1 | 0.0017 | 0.0018 | 0.0019 | 0.0021 | 0.0025 | 0.0030 | 73% |
| Ta–O | 1.888 | 1 | 0.0017 | 0.0018 | 0.0019 | 0.0021 | 0.0025 | 0.0030 | 74% |
| Ta–O | 1.897 | 1 | 0.0018 | 0.0019 | 0.0020 | 0.0022 | 0.0027 | 0.0033 | 72% |
| Ta–O | 1.903 | 1 | 0.0018 | 0.0019 | 0.0020 | 0.0023 | 0.0028 | 0.0034 | 74% |
| Ta–O | 1.908 | 1 | 0.0019 | 0.0019 | 0.0020 | 0.0023 | 0.0028 | 0.0034 | 71% |
| Ta–O | 1.912 | 1 | 0.0019 | 0.0020 | 0.0022 | 0.0025 | 0.0032 | 0.0039 | 71% |
| Ta–O | 1.930 | 1 | 0.0019 | 0.0020 | 0.0021 | 0.0024 | 0.0030 | 0.0037 | 69% |
| Ta–O | 1.935 | 1 | 0.0020 | 0.0020 | 0.0022 | 0.0025 | 0.0031 | 0.0039 | 69% |
| Ta–O | 1.970 | 1 | 0.0021 | 0.0022 | 0.0024 | 0.0028 | 0.0036 | 0.0045 | 69% |
| Ta–O | 1.973 | 1 | 0.0022 | 0.0023 | 0.0025 | 0.0030 | 0.0038 | 0.0048 | 67% |
| Ta–O | 1.976 | 1 | 0.0022 | 0.0023 | 0.0027 | 0.0031 | 0.0041 | 0.0051 | 68% |
| Ta–O | 1.984 | 1 | 0.0022 | 0.0023 | 0.0026 | 0.0030 | 0.0039 | 0.0049 | 65% |
| Ta–O | 1.993 | 1 | 0.0023 | 0.0024 | 0.0027 | 0.0033 | 0.0043 | 0.0053 | 64% |
| Ta–O | 1.998 | 1 | 0.0023 | 0.0024 | 0.0027 | 0.0032 | 0.0042 | 0.0053 | 61% |
| Ta–O | 1.999 | 1 | 0.0023 | 0.0024 | 0.0027 | 0.0032 | 0.0041 | 0.0052 | 64% |
| Ta–O | 1.999 | 1 | 0.0024 | 0.0025 | 0.0029 | 0.0035 | 0.0047 | 0.0059 | 58% |
| Ta–O | 2.001 | 1 | 0.0024 | 0.0025 | 0.0029 | 0.0035 | 0.0046 | 0.0059 | 58% |
| Ta–O | 2.014 | 1 | 0.0024 | 0.0025 | 0.0030 | 0.0036 | 0.0047 | 0.0060 | 58% |
| Ta–O | 2.030 | 1 | 0.0024 | 0.0025 | 0.0029 | 0.0035 | 0.0046 | 0.0058 | 57% |
| Ta–O | 2.044 | 1 | 0.0025 | 0.0027 | 0.0032 | 0.0039 | 0.0052 | 0.0066 | 57% |
| Ta–O | 2.047 | 1 | 0.0024 | 0.0026 | 0.0031 | 0.0037 | 0.0049 | 0.0063 | 54% |
| Ta–O | 2.056 | 1 | 0.0025 | 0.0026 | 0.0031 | 0.0038 | 0.0050 | 0.0063 | 53% |
| Ta–O | 2.066 | 1 | 0.0026 | 0.0028 | 0.0035 | 0.0045 | 0.0060 | 0.0077 | 48% |
| Ta–O | 2.071 | 1 | 0.0026 | 0.0028 | 0.0033 | 0.0041 | 0.0055 | 0.0070 | 51% |
| Ta–O | 2.077 | 1 | 0.0026 | 0.0027 | 0.0033 | 0.0041 | 0.0055 | 0.0070 | 50% |
| Ta–O | 2.087 | 1 | 0.0027 | 0.0030 | 0.0037 | 0.0046 | 0.0062 | 0.0080 | 51% |
| Ta–O | 2.105 | 1 | 0.0027 | 0.0030 | 0.0037 | 0.0047 | 0.0064 | 0.0083 | 48% |
| Ta–O | 2.149 | 1 | 0.0028 | 0.0031 | 0.0039 | 0.0050 | 0.0069 | 0.0088 | 43% |
| Ta–O | 2.170 | 1 | 0.0031 | 0.0034 | 0.0043 | 0.0055 | 0.0075 | 0.0097 | 38% |
| Ta–O | 2.182 | 1 | 0.0031 | 0.0034 | 0.0043 | 0.0055 | 0.0076 | 0.0098 | 38% |
| Ta–O | 2.186 | 1 | 0.0031 | 0.0034 | 0.0043 | 0.0056 | 0.0077 | 0.0099 | 38% |
| Ta–O | 2.211 | 1 | 0.0033 | 0.0037 | 0.0048 | 0.0062 | 0.0087 | 0.0112 | 34% |
| Ta–O | 2.218 | 1 | 0.0032 | 0.0035 | 0.0045 | 0.0059 | 0.0081 | 0.0105 | 34% |
| Tl–O | 2.600 | 1 | 0.0058 | 0.0086 | 0.0140 | 0.0200 | 0.0293 | 0.0388 | 31% |
| Tl–O | 2.680 | 1 | 0.0060 | 0.0089 | 0.0145 | 0.0207 | 0.0304 | 0.0402 | 20% |
| Tl–O | 2.757 | 1 | 0.0064 | 0.0116 | 0.0200 | 0.0290 | 0.0427 | 0.0566 | 9% |
| Tl–O | 2.783 | 1 | 0.0060 | 0.0093 | 0.0155 | 0.0221 | 0.0325 | 0.0430 | 35% |
| Tl–O | 2.864 | 1 | 0.0069 | 0.0111 | 0.0188 | 0.0271 | 0.0399 | 0.0528 | 13% |
| Tl–O | 2.885 | 1 | 0.0070 | 0.0140 | 0.0248 | 0.0361 | 0.0534 | 0.0709 | −3% |
| Tl–O | 2.915 | 1 | 0.0064 | 0.0116 | 0.0200 | 0.0290 | 0.0428 | 0.0567 | −2% |
| Tl–O | 2.928 | 1 | 0.0076 | 0.0143 | 0.0252 | 0.0367 | 0.0543 | 0.0721 | 2% |
| Tl–O | 3.000 | 1 | 0.0068 | 0.0135 | 0.0239 | 0.0349 | 0.0516 | 0.0685 | 0% |
| Tl–O | 3.068 | 1 | 0.0078 | 0.0144 | 0.0254 | 0.0371 | 0.0549 | 0.0728 | −1% |
| Tl–O | 3.085 | 1 | 0.0059 | 0.0095 | 0.0159 | 0.0228 | 0.0335 | 0.0443 | 8% |
| Tl–O | 3.205 | 1 | 0.0065 | 0.0117 | 0.0203 | 0.0294 | 0.0434 | 0.0575 | 2% |
| Tl–O | 3.255 | 1 | 0.0072 | 0.0140 | 0.0249 | 0.0363 | 0.0537 | 0.0713 | −3% |
| Tl–Cu | 2.874 | 1 | 0.0033 | 0.0065 | 0.0118 | 0.0174 | 0.0258 | 0.0343 | 58% |
| Tl–Cu | 3.076 | 1 | 0.0044 | 0.0101 | 0.0191 | 0.0283 | 0.0422 | 0.0561 | 26% |
| Tl–Tl | 3.175 | 1 | 0.0025 | 0.0055 | 0.0105 | 0.0156 | 0.0233 | 0.0310 | 74% |
| Tl–Tl | 3.570 | 1 | 0.0040 | 0.0125 | 0.0243 | 0.0363 | 0.0544 | 0.0725 | 38% |

Where a shell is narrow, a measurement sees its thermal σ² and the static variance of its lengths added together. By kind, and split at any gap of over 0.2 Å, these are:

| Pair | Contacts in the primitive cell | Mean length (Å) | Static variance (Å²) | Thermal σ² at 20 K (Å²) | At 300 K | Range of lengths (Å) | Range of σ² at 300 K |
| --- | --- | --- | --- | --- | --- | --- | --- |
| Na–O | 6 | 2.411 | 0.0081 | 0.0067 | 0.0141 | 2.273 to 2.514 | 0.0089 to 0.0187 |
| K–O | 18 | 2.801 | 0.0437 | 0.0057 | 0.0137 | 2.582 to 3.283 | 0.0081 to 0.0244 |
| Ca–O | 36 | 2.362 | 0.0042 | 0.0043 | 0.0075 | 2.254 to 2.491 | 0.0049 to 0.0117 |
| Cu–O from 1.83 Å | 2 | 1.843 | 0.0001 | 0.0022 | 0.0028 | 1.831 to 1.855 | 0.0027 to 0.0029 |
| Cu–O from 2.46 Å | 1 | 2.463 | 0.0000 | 0.0062 | 0.0217 | 2.463 to 2.463 | 0.0217 to 0.0217 |
| Ta–O | 36 | 2.014 | 0.0102 | 0.0023 | 0.0035 | 1.872 to 2.218 | 0.0020 to 0.0062 |
| Tl–O | 13 | 2.925 | 0.0353 | 0.0066 | 0.0293 | 2.600 to 3.255 | 0.0200 to 0.0371 |
| Tl–Cu from 2.87 Å | 1 | 2.874 | 0.0000 | 0.0033 | 0.0174 | 2.874 to 2.874 | 0.0174 to 0.0174 |
| Tl–Cu from 3.08 Å | 1 | 3.076 | 0.0000 | 0.0044 | 0.0283 | 3.076 to 3.076 | 0.0283 to 0.0283 |
| Tl–Tl from 3.17 Å | 1 | 3.175 | 0.0000 | 0.0025 | 0.0156 | 3.175 to 3.175 | 0.0156 to 0.0156 |
| Tl–Tl from 3.57 Å | 1 | 3.570 | 0.0000 | 0.0040 | 0.0363 | 3.570 to 3.570 | 0.0363 to 0.0363 |

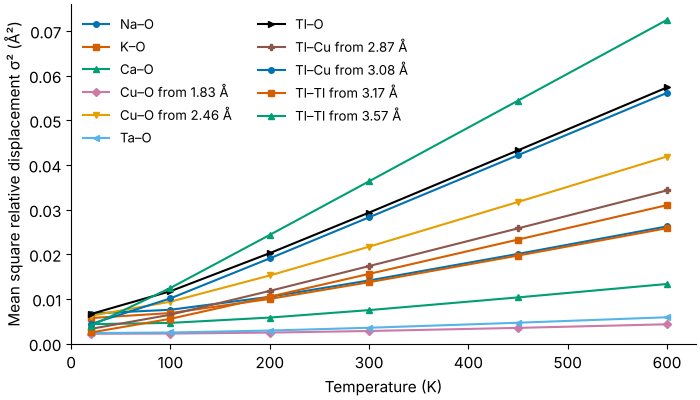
The mean σ² of each kind of near contact in S98. A stiff bond has a small value that rises slowly.

### Pair distribution

Every pair within 13.5 Å adds a Gaussian of variance σ² at its distance. With ρᵢⱼ(r) the pairs of two elements per Å and per atom, each counted from both of its atoms, ρ the atoms per Å³ and w an element's weight, G(r) = Σ wᵢ·wⱼ·ρᵢⱼ(r)/(⟨w⟩²·r) − 4πr·ρ. Here ρ = 1/13.464. For X-rays w is taken as the atomic number, and for neutrons it is the natural element's scattering length in pymatgen's table. At 300 K, in 1/Å²:

| r (Å) | X-rays | neutrons |
| --- | --- | --- |
| 1.20 | −1.12 | −1.12 |
| 1.30 | −1.21 | −1.21 |
| 1.40 | −1.31 | −1.31 |
| 1.50 | −1.40 | −1.40 |
| 1.60 | −1.49 | −1.49 |
| 1.70 | −1.58 | −1.57 |
| 1.80 | −1.18 | −0.88 |
| 1.90 | 1.17 | 1.70 |
| 2.00 | 1.04 | 1.39 |
| 2.10 | −0.16 | 0.11 |
| 2.20 | −0.90 | −0.23 |
| 2.30 | −1.09 | 0.45 |
| 2.40 | −1.41 | 0.14 |
| 2.50 | −1.74 | −0.59 |
| 2.60 | −1.74 | −0.34 |
| 2.70 | −1.56 | 0.79 |
| 2.80 | −1.51 | 0.60 |
| 2.90 | −1.35 | 0.48 |
| 3.00 | −1.10 | 0.71 |
| 3.10 | −0.29 | 0.58 |
| 3.20 | 0.21 | 0.18 |
| 3.30 | 2.94 | 0.35 |
| 3.40 | 3.99 | 0.31 |
| 3.50 | 1.83 | −0.32 |
| 3.60 | 2.03 | −0.15 |
| 3.70 | 1.91 | 0.00 |
| 3.80 | 1.76 | 0.08 |
| 3.90 | 3.98 | 0.64 |
| 4.00 | 0.29 | −0.16 |
| 4.10 | −1.23 | −0.90 |
| 4.20 | −0.86 | −1.04 |
| 4.30 | −0.67 | −1.14 |
| 4.40 | −0.81 | −1.42 |
| 4.50 | −0.99 | −1.49 |
| 4.60 | −1.27 | −1.16 |
| 4.70 | −1.65 | −0.59 |
| 4.80 | −1.65 | 0.45 |
| 4.90 | −1.45 | 1.61 |
| 5.00 | −1.71 | 1.85 |
| 5.10 | −2.15 | 1.27 |
| 5.20 | −2.26 | 0.38 |
| 5.30 | −1.40 | −0.10 |
| 5.40 | 0.82 | 0.18 |
| 5.50 | 2.27 | 0.82 |
| 5.60 | 1.71 | 0.88 |
| 5.70 | 0.58 | 0.63 |
| 5.80 | −0.59 | 0.22 |
| 5.90 | 0.25 | 0.04 |
| 6.00 | 2.19 | 0.05 |
| 6.10 | 1.11 | −0.46 |
| 6.20 | −0.68 | −1.12 |
| 6.30 | −1.46 | −1.75 |
| 6.40 | −0.48 | −1.89 |
| 6.50 | 1.61 | −1.23 |
| 6.60 | 2.98 | −0.06 |
| 6.70 | 4.40 | 1.26 |
| 6.80 | 3.03 | 1.44 |
| 6.90 | 1.23 | 0.88 |
| 7.00 | −0.15 | 0.29 |
| 7.10 | −1.04 | 0.07 |
| 7.20 | −1.56 | 0.01 |
| 7.30 | −2.06 | −0.16 |
| 7.40 | −2.12 | 0.16 |
| 7.50 | −2.05 | 0.50 |
| 7.60 | −2.50 | 0.11 |
| 7.70 | −3.06 | −0.56 |
| 7.80 | −3.35 | −0.95 |
| 7.90 | −3.16 | −0.95 |
| 8.00 | −1.98 | −0.62 |

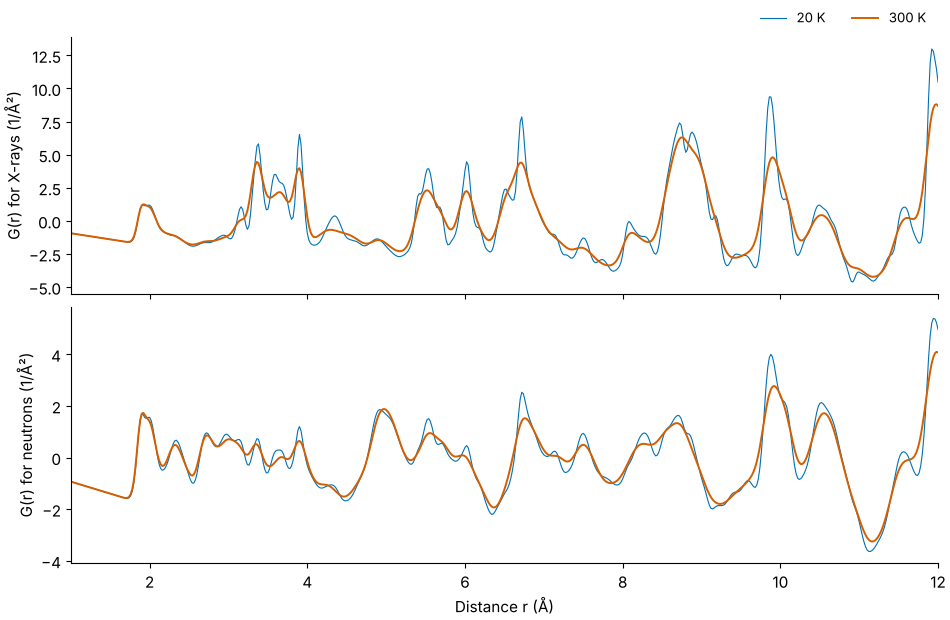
The reduced pair distribution function of S98 at 20 and 300 K, weighted for X-rays and for neutrons. The peaks' widths come from harmonic vibration alone, with no instrument's blur.

### Kinetic energies and isotopes

An atom's kinetic energy K is half of its share of every mode's energy, and its mean force constant is its mass times its mean square angular frequency. K exceeds the classical 3kT/2 by an amount that, when hot, goes as the force constant over the mass, so among one element's sites the stiffest draws the heavy isotopes most. Modes too soft to count elsewhere are given their classical energy here. For a nominal isotope one unit heavier than the element's mean mass m, whether or not it has one, ln β = (K/kT − 3/2)/(m + 1), to first order in the mass. For the first site below at 300 K that is (54.069/25.852 − 1.5)/(16.00 + 1) = 34.80×10⁻³. Between two phases at equilibrium the difference of their 1000 ln β is the vibrational part of the fractionation, per thousand. In the heaviest elements the nucleus's size matters more.

| Element | Atoms | Nearest neighbour (Å) | K at 20 K (meV) | K at 300 K | K at 600 K | Force constant (N/m) | 1000 ln β at 300 K | At 600 K |
| --- | --- | --- | --- | --- | --- | --- | --- | --- |
| O | 1 | 1.999 | 42.311 | 54.069 | 85.798 | 215 | 34.80 | 9.38 |
| O | 1 | 1.973 | 42.065 | 54.046 | 85.802 | 215 | 34.74 | 9.38 |
| O | 1 | 2.014 | 42.645 | 54.186 | 85.852 | 216 | 35.06 | 9.44 |
| O | 1 | 1.872 | 40.189 | 53.953 | 85.907 | 220 | 34.53 | 9.50 |
| O | 1 | 1.903 | 41.717 | 54.265 | 86.002 | 222 | 35.24 | 9.61 |
| O | 1 | 1.930 | 42.315 | 54.302 | 85.972 | 220 | 35.33 | 9.58 |
| O | 1 | 1.881 | 40.338 | 54.239 | 86.084 | 225 | 35.18 | 9.70 |
| O | 1 | 1.855 | 40.754 | 54.073 | 85.878 | 218 | 34.80 | 9.47 |
| O | 1 | 1.875 | 40.401 | 54.229 | 86.077 | 225 | 35.16 | 9.70 |
| O | 1 | 1.897 | 39.775 | 53.497 | 85.612 | 212 | 33.49 | 9.17 |
| O | 1 | 1.888 | 39.884 | 53.958 | 85.925 | 221 | 34.54 | 9.52 |
| O | 1 | 1.831 | 41.235 | 55.603 | 87.091 | 255 | 38.29 | 10.85 |
| O | 1 | 1.999 | 36.294 | 51.126 | 84.245 | 175 | 28.10 | 7.61 |
| O | 1 | 2.044 | 37.829 | 51.734 | 84.536 | 182 | 29.48 | 7.94 |
| O | 1 | 2.030 | 38.121 | 51.905 | 84.634 | 185 | 29.87 | 8.05 |
| O | 1 | 2.001 | 35.793 | 50.738 | 84.001 | 168 | 27.22 | 7.33 |
| O | 1 | 1.998 | 37.228 | 51.401 | 84.355 | 177 | 28.72 | 7.74 |
| O | 1 | 2.047 | 38.359 | 52.122 | 84.764 | 188 | 30.36 | 8.20 |
| O | 1 | 1.908 | 40.183 | 53.488 | 85.580 | 211 | 33.47 | 9.13 |
| O | 1 | 1.993 | 41.989 | 53.837 | 85.665 | 212 | 34.27 | 9.23 |
| O | 1 | 1.984 | 42.277 | 54.091 | 85.817 | 216 | 34.84 | 9.40 |
| O | 1 | 1.935 | 40.612 | 53.361 | 85.450 | 206 | 33.18 | 8.98 |
| O | 1 | 1.976 | 42.865 | 54.690 | 86.179 | 226 | 36.21 | 9.81 |
| O | 1 | 1.912 | 41.625 | 54.114 | 85.895 | 218 | 34.90 | 9.49 |
| Na | 1 | 2.273 | 19.475 | 42.231 | 79.315 | 65 | 5.57 | 1.42 |
| K | 1 | 2.623 | 16.451 | 41.264 | 78.817 | 79 | 2.40 | 0.61 |
| K | 1 | 2.582 | 16.524 | 41.269 | 78.819 | 79 | 2.40 | 0.61 |
| Ca | 1 | 2.303 | 23.442 | 43.915 | 80.203 | 170 | 4.84 | 1.25 |
| Ca | 1 | 2.307 | 23.372 | 43.885 | 80.187 | 169 | 4.81 | 1.24 |
| Ca | 1 | 2.254 | 22.028 | 43.419 | 79.947 | 154 | 4.37 | 1.13 |
| Ca | 1 | 2.301 | 21.242 | 43.028 | 79.738 | 140 | 4.00 | 1.03 |
| Ca | 1 | 2.299 | 21.323 | 43.136 | 79.797 | 144 | 4.10 | 1.06 |
| Ca | 1 | 2.273 | 21.608 | 43.238 | 79.851 | 147 | 4.20 | 1.08 |
| Cu | 1 | 1.831 | 16.035 | 42.079 | 79.304 | 180 | 1.98 | 0.52 |
| Ta | 1 | 1.881 | 16.749 | 42.282 | 79.405 | 542 | 0.74 | 0.20 |
| Ta | 1 | 1.897 | 16.855 | 42.242 | 79.375 | 532 | 0.74 | 0.19 |
| Ta | 1 | 1.875 | 16.546 | 42.282 | 79.411 | 544 | 0.74 | 0.20 |
| Ta | 1 | 1.912 | 15.944 | 41.874 | 79.174 | 472 | 0.66 | 0.17 |
| Ta | 1 | 1.872 | 16.709 | 42.253 | 79.389 | 537 | 0.74 | 0.19 |
| Ta | 1 | 1.880 | 16.710 | 42.209 | 79.364 | 529 | 0.73 | 0.19 |
| Tl | 1 | 2.600 | 5.133 | 39.045 | 77.691 | 44 | 0.05 | 0.01 |
| Tl | 1 | 2.680 | 5.302 | 39.064 | 77.701 | 47 | 0.05 | 0.01 |

## Limits

As a test, six supercells were drawn from the harmonic phonons' own distribution of displacements, with zero-point motion. This is the rms force that the harmonic constants miss in them, as a share of the whole, at the first of 100, 300 and 600 K where it passes 40%. The test's supercell is smaller than the phonons', and has harmonic constants of its own. A large share need not shift an element's mean frequency much.

| T (K) | All atoms of S98 | O | Na | K | Ca | Cu | Ta | Tl |
| --- | --- | --- | --- | --- | --- | --- | --- | --- |
| 300 | 22% | 21% | 26% | 18% | 23% | 31% | 23% | 41% |

The motion is harmonic, so the peaks are symmetric. These values have no error bar of their own. For Tl in S98 41% of the rms force isn't harmonic at 300 K, so that element's motion is rough from there. No separate long-range electric term is added to the phonons, so the splitting of longitudinal from transverse optical modes is missing at Γ and rough near it.
